# Isotope shifts of the vibrations: NaInAgHgO2, polymorph F1

The nominal charges in NaInAgHgO2 are Na +1, In +1, Ag +1, Hg +1 and O -2.

## Ordering F1-1 (P1)

It stands for 70% of the polymorph at 300 K. Its modes are its own, so what follows isn't averaged with other orderings.

The modes are from r²SCAN+rVV10, in our DFT code. The log of the vibrations tells of the occupations.

Changing an isotope changes the masses and leaves the force constants alone, so the shifts show which atoms each line belongs to. The dynamical matrix was built again from the force constants that were calculated for the vibrations at Γ, with each of the elements below in turn given another mass, and modes were paired by the overlap of their eigenvectors. A star marks a pair whose squared overlap is under 0.7, where the new mass mixes neighbouring modes and the shift means little. The masses are physical constants.

| Element | Usual mass (amu) | Substituted mass (amu) |
| --- | --- | --- |
| O | 15.999 | 17.999 |
| Ag | 107.868 | 108.905 |

| cm⁻¹ | Symmetry | O's share (%), and shift with ¹⁸O (cm⁻¹) | Ag's share (%), and shift with ¹⁰⁹Ag (cm⁻¹) |
| --- | --- | --- | --- |
| 13.5 | A | 11, -0.09 | 14, -0.01 |
| 20.8 | A | 1, -0.01 | 23, -0.02 |
| 21.5 | A | 7, -0.09 | 22, -0.02 |
| 23.4 | A | 3, -0.04 | 24, -0.03 |
| 24.5 | A | 1, -0.01 | 8, -0.01 |
| 30.6 | A | 2, -0.04 | 20, -0.03 |
| 31.7 | A | 0, -0.01 | 14, -0.02 |
| 33.1 | A | 2, -0.04 | 16, -0.03 |
| 36.1 | A | 0, 0.00 | 9, -0.02 |
| 38.8 | A | 0, -0.01 | 13, -0.02 |
| 39.6 | A | 0, -0.01 | 16, -0.03 |
| 43.0 | A | 3, -0.09 | 28, -0.06 |
| 46.0 | A | 16, -0.46 | 6, -0.01 |
| 46.8 | A | 5, -0.17 | 24, -0.05 |
| 49.7 | A | 1, -0.02 | 62, -0.15 |
| 50.1 | A | 8, -0.25 | 11, -0.03 |
| 52.4 | A | 7, -0.24 | 16, -0.04 |
| 53.9 | A | 1, -0.02 | 70, -0.18 |
| 55.7 | A | 1, -0.02 | 31, -0.08 |
| 60.1 | A | 1, -0.04 | 36, -0.10 |
| 63.2 | A | 2, -0.08 | 38, -0.11 |
| 64.6 | A | 0, -0.01 | 70, -0.22 |
| 69.7 | A | 1, -0.04 | 52, -0.17 |
| 74.6 | A | 2, -0.08 | 59, -0.21 |
| 75.9 | A | 0, 0.00 | 92, -0.33 |
| 78.1 | A | 5, -0.25 | 41, -0.15 |
| 88.0 | A | 4, -0.22 | 30, -0.13 |
| 88.4 | A | 0, -0.01 | 95, -0.40 |
| 90.0 | A | 4, -0.19 | 33, -0.14 |
| 93.2 | A | 0, -0.01 | 94, -0.42 |
| 93.6 | A | 4, -0.20 | 38, -0.17 |
| 97.2 | A | 5, -0.35 | 30, -0.14 |
| 99.0 | A | 6, -0.34 | 10, -0.04 |
| 102.4 | A | 9, -0.59 | 9, -0.05 |
| 104.5 | A | 5, -0.34 | 28, -0.14 |
| 108.0 | A | 4, -0.27 | 39, -0.20 |
| 114.0 | A | 4, -0.29 | 45, -0.25 |
| 115.7 | A | 12, -0.84 | 0, 0.00 |
| 117.0 | A | 2, -0.11 | 66, -0.37 |
| 117.2 | A | 12, -0.85 | 0, 0.00 |
| 121.1 | A | 1, -0.07 | 70, -0.40 |
| 122.3 | A | 9, -0.72 | 0, 0.00 |
| 124.1 | A | 10, -0.79 | 0, 0.00 |
| 124.7 | A | 1, -0.07 | 76, -0.45 |
| 135.4 | A | 0, -0.04 | 80, -0.52 |
| 142.4 | A | 4, -0.32 | 0, 0.00 |
| 144.6 | A | 2, -0.15 | 70, -0.48 |
| 149.3 | A | 3, -0.30 | 1, -0.01 |
| 152.0 | A | 3, -0.26 | 0, 0.00 |
| 156.4 | A | 3, -0.33 | 0, 0.00 |
| 157.9 | A | 2, -0.15 | 2, -0.01 |
| 160.6 | A | 2, -0.23 | 0, -0.01 |
| 161.7 | A | 2, -0.23 | 67, -0.51 |
| 166.7 | A | 1, -0.09 | 0, 0.00 |
| 173.4 | A | 2, -0.25 | 0, 0.00 |
| 182.8 | A | 7, -0.85 | 1, -0.01 |
| 190.3 | A | 3, -0.36 | 10, -0.09 |
| 194.6 | A | 7, -0.87 | 3, -0.02 |
| 206.2 | A | 4, -0.57 | 6, -0.06 |
| 212.2 | A | 8, -1.12 | 3, -0.03 |
| 217.5 | A | 7, -0.95 | 3, -0.04 |
| 227.4 | A | 5, -0.66 | 0, 0.00 |
| 234.8 | A | 5, -0.68 | 0, 0.00 |
| 242.0 | A | 3, -0.47 | 0, 0.00 |
| 246.1 | A | 3, -0.55 | 0, 0.00 |
| 255.8 | A | 5, -0.82 | 0, 0.00 |
| 258.2 | A | 4, -0.65 | 0, 0.00 |
| 261.9 | A | 5, -0.86 | 0, 0.00 |
| 276.8 | A | 7, -1.25 | 0, 0.00 |
| 316.5 | A | 95, -17.12 | 0, 0.00 |
| 318.1 | A | 96, -17.45 | 0, 0.00 |
| 325.9 | A | 93, -17.40 | 0, 0.00 |
| 327.6 | A | 92, -17.19 | 0, 0.00 |
| 328.5 | A | 95, -17.82 | 0, 0.00 |
| 334.5 | A | 97, -18.42 | 0, 0.00 |
| 338.0 | A | 83, -15.88 | 0, 0.00 |
| 339.0 | A | 91, -17.66 | 0, 0.00 |
| 339.9 | A | 82, -15.73 | 0, 0.00 |
| 342.6 | A | 98, -19.10 | 0, 0.00 |
| 354.5 | A | 90, -18.17 | 0, 0.00 |
| 360.8 | A | 88, -17.95 | 0, 0.00 |
| 363.5 | A | 90, -18.62 | 0, 0.00 |
| 363.8 | A | 87, -17.83 | 0, 0.00 |
| 374.4 | A | 88, -18.71 | 0, 0.00 |
| 377.2 | A | 90, -19.22 | 0, -0.01 |
| 397.5 | A | 90, -20.42 | 0, 0.00 |
| 399.1 | A | 90, -20.42 | 0, 0.00 |
| 402.8 | A | 88, -20.31 | 0, 0.00 |
| 409.9 | A | 93, -21.62 | 0, 0.00 |
| 416.7 | A | 92, -21.74 | 0, 0.00 |
| 419.1 | A | 91, -21.92 | 0, 0.00 |
| 424.3 | A | 84, -20.28 | 0, 0.00 |
| 431.6 | A | 94, -22.96 | 0, -0.01 |
| 442.8 | A | 93, -23.41 | 0, 0.00 |
| 449.1 | A | 98, -25.17 | 0, 0.00 |
| 459.5 | A | 96, -25.11 | 0, 0.00 |
| 467.6 | A | 98, -26.14 | 0, 0.00 |
| 482.7 | A | 97, -26.75 | 0, 0.00 |
| 508.9 | A | 96, -27.82 | 0, 0.00 |
| 513.3 | A | 95, -27.81 | 0, 0.00 |
| 515.1 | A | 95, -27.78 | 0, 0.00 |
| 524.7 | A | 93, -27.77 | 0, 0.00 |
| 531.1 | A | 94, -28.38 | 0, -0.01 |
| 537.7 | A | 91, -28.04 | 0, -0.01 |
| 553.9 | A | 92, -28.94 | 1, -0.03 |

For a small change of mass, or a mode that the element dominates, and unless the mode mixes with a near one of its own symmetry, a shift is close to ω[√(1 − s(1 − m/m′)) − 1], where m and m′ are the two masses and s is the element's share of the kinetic energy. That is exact for a diatomic molecule, and for any mode to first order in the change of mass. For the mode at 554 cm⁻¹ (A) with ¹⁸O that is 553.9 × [√(1 − 0.921 × 0.1111) − 1] = -29.12 cm⁻¹, against -28.94 from the whole matrix. The shifts are harmonic, and leave out the change of volume and the disorder of a mixture of isotopes.

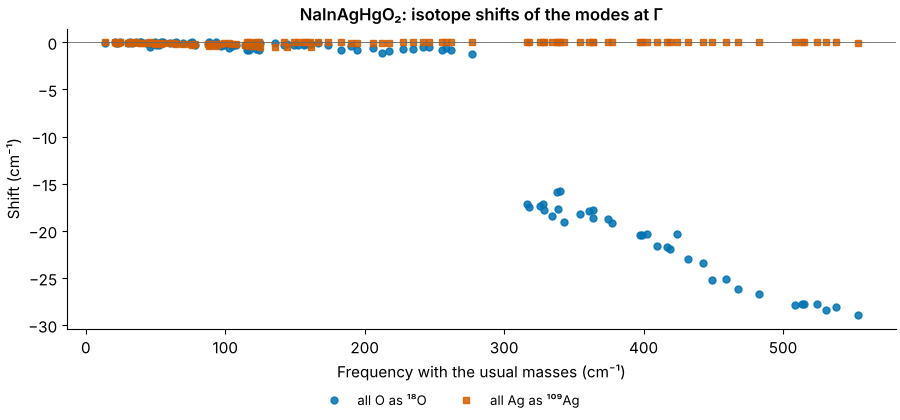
How far each real mode at Γ of ordering F1-1 (P1) moves when all atoms of one element are given another isotope's mass.

## Ordering F1-37 (P1)

It stands for 28% of the polymorph at 300 K. Its modes are its own, so what follows isn't averaged with other orderings.

The modes are from r²SCAN+rVV10, in our DFT code. The log of the vibrations tells of the occupations.

Changing an isotope changes the masses and leaves the force constants alone, so the shifts show which atoms each line belongs to. The dynamical matrix was built again from the force constants that were calculated for the vibrations at Γ, with each of the elements below in turn given another mass, and modes were paired by the overlap of their eigenvectors. A star marks a pair whose squared overlap is under 0.7, where the new mass mixes neighbouring modes and the shift means little. The masses are physical constants.

| Element | Usual mass (amu) | Substituted mass (amu) |
| --- | --- | --- |
| Ag | 107.868 | 108.905 |
| O | 15.999 | 17.999 |

| cm⁻¹ | Symmetry | Ag's share (%), and shift with ¹⁰⁹Ag (cm⁻¹) | O's share (%), and shift with ¹⁸O (cm⁻¹) |
| --- | --- | --- | --- |
| 12.4 | A | 16, -0.01 | 10, -0.08 |
| 19.0 | A | 36, -0.03 | 2, -0.02 |
| 23.4 | A | 31, -0.03 | 7, -0.10 |
| 24.9 | A | 15, -0.02 | 5, -0.08 |
| 28.5 | A | 4, -0.01 | 0, 0.00 |
| 34.1 | A | 9, -0.01 | 0, 0.00 |
| 34.5 | A | 18, -0.03 | 1, -0.02 |
| 35.1 | A | 19, -0.03 | 1, -0.03 |
| 37.2 | A | 15, -0.03 | 1, -0.03 |
| 40.3 | A | 22, -0.04 | 1, -0.03 |
| 42.5 | A | 7, -0.01 | 1, -0.04 |
| 45.5 | A | 6, -0.01 | 15, -0.42 |
| 48.9 | A | 13, -0.03 | 9, -0.31 |
| 49.5 | A | 25, -0.06 | 3, -0.06 |
| 50.2 | A | 56, -0.14 | 2, -0.07 |
| 51.4 | A | 24, -0.06 | 2, -0.06 |
| 52.7 | A | 18, -0.04 | 6, -0.19 |
| 57.7 | A | 45, -0.13 | 3, -0.11 |
| 58.3 | A | 41, -0.10 | 3, -0.10 |
| 61.5 | A | 71, -0.21 | 0, -0.01 |
| 64.1 | A | 80, -0.25 | 0, 0.00 |
| 66.9 | A | 61, -0.19 | 1, -0.05 |
| 70.0 | A | 37, -0.13 | 1, -0.03 |
| 74.0 | A | 51, -0.18 | 1, -0.05 |
| 78.6 | A | 31, -0.12 | 4, -0.18 |
| 82.2 | A | 93, -0.37 | 0, 0.00 |
| 83.9 | A | 87, -0.35 | 0, 0.00 |
| 88.2 | A | 91, -0.39 | 0, -0.02 |
| 89.2 | A | 16, -0.07 | 7, -0.40 |
| 93.7 | A | 24, -0.11 | 5, -0.28 |
| 98.2 | A | 57, -0.27 | 2, -0.14 |
| 99.5 | A | 5, -0.02 | 10, -0.64 |
| 101.8 | A | 2, -0.01 | 9, -0.58 |
| 105.5 | A | 46, -0.24 | 3, -0.23 |
| 106.7 | A | 28, -0.14 | 5, -0.29 |
| 109.9 | A | 48, -0.26 | 2, -0.15 |
| 113.9 | A | 57, -0.31 | 1, -0.10 |
| 115.3 | A | 0, 0.00 | 12, -0.84 |
| 116.5 | A | 0, 0.00 | 11, -0.81 |
| 117.7 | A | 65, -0.36 | 2, -0.13 |
| 121.3 | A | 0, 0.00 | 9, -0.71 |
| 121.5 | A | 67, -0.39 | 0, -0.01 |
| 123.6 | A | 0, 0.00 | 10, -0.79 |
| 127.7 | A | 68, -0.41 | 1, -0.06 |
| 137.2 | A | 0, 0.00 | 3, -0.26 |
| 139.4 | A | 79, -0.52 | 0, 0.00 |
| 140.3 | A | 61, -0.41 | 2, -0.14 |
| 149.3 | A | 2, -0.02 | 3, -0.29 |
| 150.8 | A | 0, 0.00 | 3, -0.32 |
| 153.4 | A | 49, -0.36 | 3, -0.29 |
| 156.7 | A | 0, 0.00 | 4, -0.37 |
| 159.0 | A | 1, -0.01 | 1, -0.15 |
| 160.3 | A | 0, 0.00 | 2, -0.19 |
| 166.7 | A | 0, 0.00 | 1, -0.10 |
| 172.3 | A | 0, 0.00 | 2, -0.24 |
| 181.2 | A | 6, -0.05 | 5, -0.58 |
| 186.4 | A | 8, -0.07 | 5, -0.62 |
| 193.9 | A | 3, -0.02 | 7, -0.84 |
| 204.5 | A | 5, -0.04 | 4, -0.57 |
| 211.3 | A | 2, -0.02 | 9, -1.17 |
| 215.3 | A | 3, -0.03 | 7, -0.96 |
| 226.1 | A | 0, 0.00 | 5, -0.67 |
| 233.1 | A | 0, 0.00 | 4, -0.64 |
| 241.8 | A | 0, 0.00 | 3, -0.52 |
| 245.3 | A | 0, 0.00 | 3, -0.54 |
| 255.1 | A | 0, 0.00 | 4, -0.73 |
| 259.4 | A | 0, 0.00 | 5, -0.80 |
| 261.9 | A | 0, 0.00 | 5, -0.84 |
| 275.7 | A | 0, 0.00 | 7, -1.26 |
| 313.2 | A | 0, 0.00 | 95, -16.94 |
| 318.9 | A | 0, 0.00 | 96, -17.49 |
| 324.3 | A | 0, 0.00 | 93, -17.25 |
| 326.1 | A | 0, 0.00 | 93, -17.33 |
| 326.3 | A | 0, 0.00 | 95, -17.69 |
| 333.6 | A | 0, 0.00 | 95, -18.13 |
| 335.8 | A | 0, 0.00 | 81, -15.43 |
| 336.5 | A | 0, 0.00 | 84, -15.89 |
| 338.7 | A | 0, 0.00 | 92, -18.05 |
| 341.3 | A | 0, 0.00 | 97, -18.65 |
| 351.9 | A | 0, 0.00 | 90, -18.03 |
| 360.1 | A | 0, 0.00 | 88, -17.93 |
| 361.0 | A | 0, 0.00 | 90, -18.51 |
| 362.5 | A | 0, 0.00 | 86, -17.73 |
| 371.8 | A | 0, 0.00 | 88, -18.62 |
| 375.6 | A | 0, -0.01 | 90, -19.16 |
| 396.1 | A | 0, 0.00 | 90, -20.34 |
| 397.5 | A | 0, 0.00 | 90, -20.39 |
| 401.9 | A | 0, 0.00 | 88, -20.29 |
| 410.6 | A | 0, 0.00 | 93, -21.65 |
| 415.5 | A | 0, 0.00 | 92, -21.70 |
| 417.1 | A | 0, 0.00 | 93, -22.08 |
| 421.5 | A | 0, 0.00 | 82, -19.42 |
| 429.9 | A | 0, -0.01 | 95, -23.40 |
| 440.9 | A | 0, 0.00 | 92, -23.23 |
| 446.9 | A | 0, 0.00 | 98, -25.02 |
| 457.7 | A | 0, 0.00 | 96, -25.04 |
| 465.5 | A | 0, 0.00 | 97, -25.90 |
| 480.5 | A | 0, 0.00 | 97, -26.64 |
| 505.4 | A | 0, 0.00 | 96, -27.59 |
| 511.7 | A | 0, 0.00 | 95, -27.71 |
| 514.6 | A | 0, 0.00 | 94, -27.52 |
| 523.0 | A | 0, 0.00 | 93, -27.59 |
| 529.9 | A | 0, 0.00 | 94, -28.46 |
| 536.5 | A | 0, -0.01 | 93, -28.49 |
| 550.7 | A | 1, -0.03 | 91, -28.52 |

For a small change of mass, or a mode that the element dominates, and unless the mode mixes with a near one of its own symmetry, a shift is close to ω[√(1 − s(1 − m/m′)) − 1], where m and m′ are the two masses and s is the element's share of the kinetic energy. That is exact for a diatomic molecule, and for any mode to first order in the change of mass. For the mode at 551 cm⁻¹ (A) with ¹⁸O that is 550.7 × [√(1 − 0.913 × 0.1111) − 1] = -28.70 cm⁻¹, against -28.52 from the whole matrix. The shifts are harmonic, and leave out the change of volume and the disorder of a mixture of isotopes.

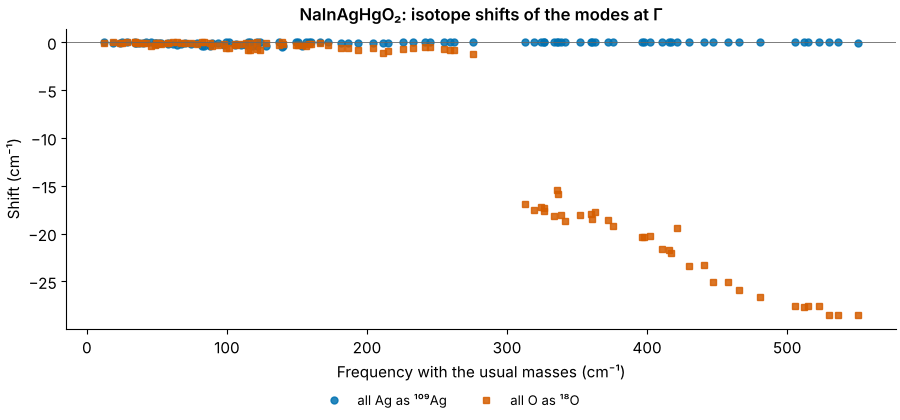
How far each real mode at Γ of ordering F1-37 (P1) moves when all atoms of one element are given another isotope's mass.
